# Polymorphs under pressure: Cs6SrCaEuHg2PbCl18, polymorph F1

DFT here is VASP in r²SCAN+rVV10.

The nominal charges in Cs6SrCaEuHg2PbCl18 are Cs +1, Sr +2, Ca +2, Eu +2, Hg +2, Pb +2 and Cl -1.

## The polymorphs of Cs6SrCaEuHg2PbCl18 under pressure

Pressure favours the denser polymorph, since its free energy rises at a rate equal to its volume. All are counted from F1, which has the lowest free energy at 300 K among those calculated in DFT, though it need not have the lowest static energy. To first order, one that lies ΔF above it and differs in volume by ΔV overtakes it at P = −ΔF/ΔV, where one GPa times one Å³ is 6.2415 meV. The static energy ΔE gives a second estimate, without vibrations or the orderings' entropy.

No new runs are needed for this. A static energy is that of the polymorph's lowest state, as it was relaxed for the ranking in r²SCAN+rVV10 without a U and with spins started parallel, with no spin–orbit coupling, and a volume is the mean over its states by their shares at 300 K. The free energies are those of the polymorphs' ranking, which adds the learned potential's harmonic vibrations and the orderings' entropy to DFT's energies. A relaxation settles a volume only roughly, so a ΔV within a chosen 0.5%, here 0.159 Å³/atom, is taken to leave the crossing unresolved.

| polymorph | volume (Å³/atom) | ΔV (Å³/atom) | ΔF at 300 K (meV/atom) | static ΔE (meV/atom) | crossing at 300 K (GPa) | static crossing (GPa) |
| --- | --- | --- | --- | --- | --- | --- |
| F1 | 32.013 | 0.000 | 0.00 | 0.00 | — | — |
| F3 | 32.221 | +0.208 | +1.73 | +3.96 | none | none |
| F2 | 32.215 | +0.202 | +1.93 | +2.59 | none | none |
| F4 | 32.274 | +0.261 | +5.56 | +1.25 | none | none |
| S1452 | 32.202 | +0.189 | +12.11 | +10.65 | none | none |
| S1425 | 32.357 | +0.344 | +13.40 | +9.56 | none | none |
| S508 | 31.758 | -0.255 | +31.65 | +23.63 | above 5.6 | above 5.6 |
| S1289 | 31.829 | -0.184 | +32.46 | +24.80 | above 5.6 | above 5.6 |
| S2406 | 31.695 | -0.318 | +34.49 | +28.56 | above 5.6 | above 5.6 |

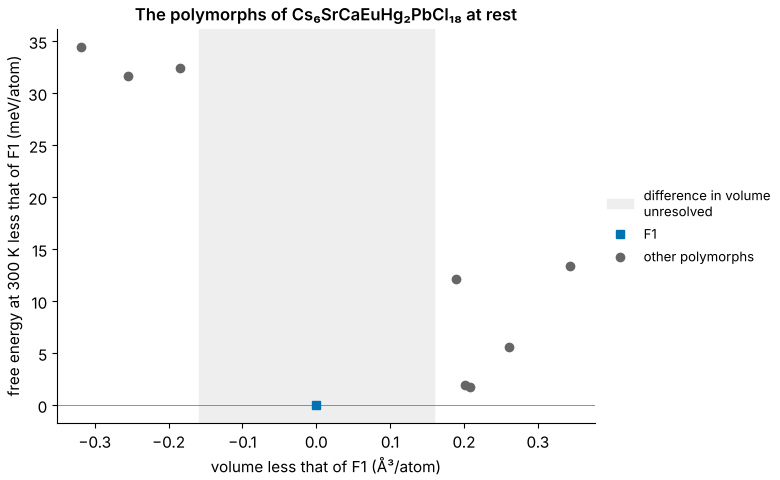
Each polymorph's free energy at 300 K against its static volume, both counted from those of F1. Pressure favours the points to the left.

First order neglects that two polymorphs may compress differently, so it holds only at a pressure that is small beside the bulk modulus. That of F1's main ordering is 28.2 GPa, and the order is followed to a fifth of it, 5.6 GPa. No polymorph that is more than 0.5% denser overtakes F1 at 300 K up to 5.6 GPa.

### How far to trust it

The thermal terms are the learned potential's and harmonic, which is poor for a polymorph with soft modes, and nothing here measures their error. The volumes are static ones at rest, so thermal expansion is left out. Only polymorphs that were calculated in DFT are compared, so a denser one that is high at rest would be missed, and so would decomposition into other compounds. The first-order comparison has no U, whose effect on that order wasn't calculated.
